# Inelastic neutron scattering: TlPd2Cl5, polymorph S4

The nominal charges in TlPd2Cl5 are Tl +1, Pd +2 and Cl -1.

The phonons here are calculated in the learned interatomic potential that was used for the structure search.

A neutron that creates a phonon loses that phonon's energy, so the scattering at each momentum transfer Q maps the spectrum. For one mode of angular frequency ω and eigenvector e, the strength is |Σ b·exp(−Q·U·Q/2)·(Q·e)/√m|²·(n + 1)·ħ/(2ω). Σ runs over the primitive cell's N atoms, b is the natural element's coherent scattering length in pymatgen's table, U the atom's mean square displacement, m its mass and n the mode's occupation. The dynamical matrix is taken at Q with the atoms' positions in its phases, so e already holds the phase factor through which the atoms interfere. S(Q, E) is the sum of the strengths in an energy bin, averaged over the directions of Q, and divided by N and by the bin's width. Modes under 0.1 THz are left out.

## Polymorph S4

The phonons are the learned potential's, from a supercell of 1744 atoms. In each of 40 shells of Q, 0.25 1/Å thick, 100 vectors were drawn at random. The table gives S(Q, E) in thousandths of fm² per meV and atom, averaged over ranges of Q in 1/Å. Empty rows are skipped. Below the optical modes the scattering comes from few of the vectors, and is the least sure. Warming fills the low modes, but its thermal factor also weakens every one-phonon line, so the warm spectrum can lie under the cold one at high energies.

| Energy (meV) | 20 K, Q 0 to 2 | 20 K, Q 2 to 4 | 20 K, Q 4 to 6 | 20 K, Q 6 to 8 | 20 K, Q 8 to 10 | 300 K, Q 2 to 10 |
| --- | --- | --- | --- | --- | --- | --- |
| 0.0 to 1.2 | 0.8 | 47.2 | 133.2 | 219.2 | 321.5 | 820.9 |
| 1.2 to 2.4 | 2.3 | 93.5 | 205.6 | 397.7 | 606.5 | 1111.0 |
| 2.4 to 3.5 | 10.6 | 161.4 | 342.9 | 744.5 | 1124.2 | 1401.4 |
| 3.5 to 4.7 | 14.2 | 160.9 | 376.0 | 652.6 | 903.4 | 1010.5 |
| 4.7 to 5.9 | 11.3 | 111.6 | 250.1 | 482.8 | 728.8 | 677.4 |
| 5.9 to 7.1 | 12.9 | 143.6 | 326.3 | 586.3 | 912.0 | 806.9 |
| 7.1 to 8.3 | 15.1 | 148.6 | 324.8 | 577.8 | 915.0 | 709.1 |
| 8.3 to 9.5 | 12.8 | 106.8 | 291.5 | 491.7 | 741.0 | 503.7 |
| 9.5 to 10.6 | 11.8 | 84.6 | 210.2 | 393.7 | 555.9 | 326.4 |
| 10.6 to 11.8 | 9.2 | 72.9 | 193.8 | 302.0 | 476.4 | 265.5 |
| 11.8 to 13.0 | 10.9 | 68.1 | 183.6 | 312.2 | 458.5 | 251.3 |
| 13.0 to 14.2 | 10.8 | 76.0 | 198.6 | 333.5 | 517.9 | 253.2 |
| 14.2 to 15.4 | 8.4 | 64.2 | 147.5 | 265.3 | 358.7 | 174.9 |
| 15.4 to 16.6 | 5.3 | 41.0 | 98.7 | 175.4 | 258.5 | 120.1 |
| 16.6 to 17.7 | 5.3 | 41.8 | 106.5 | 185.9 | 256.4 | 120.2 |
| 17.7 to 18.9 | 7.9 | 49.9 | 133.8 | 245.5 | 341.3 | 141.4 |
| 18.9 to 20.1 | 7.8 | 59.3 | 151.8 | 222.0 | 362.9 | 138.9 |
| 20.1 to 21.3 | 13.3 | 76.1 | 191.9 | 358.8 | 476.7 | 178.9 |
| 21.3 to 22.5 | 9.2 | 65.3 | 153.4 | 267.5 | 414.9 | 142.9 |
| 22.5 to 23.6 | 6.2 | 46.2 | 95.2 | 187.4 | 249.4 | 94.7 |
| 23.6 to 24.8 | 0.7 | 5.5 | 12.7 | 18.0 | 23.9 | 9.6 |
| 29.6 to 30.7 | 0.4 | 5.1 | 11.4 | 21.8 | 34.7 | 12.1 |
| 30.7 to 31.9 | 1.0 | 9.1 | 23.5 | 38.2 | 67.9 | 22.4 |
| 31.9 to 33.1 | 1.3 | 10.4 | 30.7 | 51.7 | 72.8 | 26.3 |
| 33.1 to 34.3 | 5.1 | 37.5 | 98.8 | 179.2 | 261.5 | 89.1 |
| 34.3 to 35.5 | 1.9 | 13.7 | 34.4 | 54.5 | 99.6 | 29.3 |
| 35.5 to 36.7 | 4.2 | 22.5 | 61.4 | 114.6 | 178.1 | 54.8 |
| 36.7 to 37.8 | 4.7 | 34.3 | 77.1 | 144.4 | 215.5 | 62.2 |
| 37.8 to 39.0 | 4.3 | 25.3 | 72.4 | 125.6 | 166.0 | 56.3 |
| 39.0 to 40.2 | 3.0 | 19.7 | 50.3 | 88.2 | 130.4 | 41.8 |
| 40.2 to 41.4 | 2.5 | 14.9 | 37.5 | 70.1 | 95.7 | 32.5 |
| 41.4 to 42.6 | 5.9 | 28.2 | 81.3 | 148.3 | 207.8 | 63.0 |
| 42.6 to 43.7 | 6.6 | 29.8 | 92.1 | 168.2 | 215.2 | 69.8 |
| 43.7 to 44.9 | 6.3 | 28.9 | 87.0 | 156.1 | 232.2 | 68.6 |
| 44.9 to 46.1 | 1.0 | 4.0 | 11.4 | 19.7 | 31.2 | 8.9 |

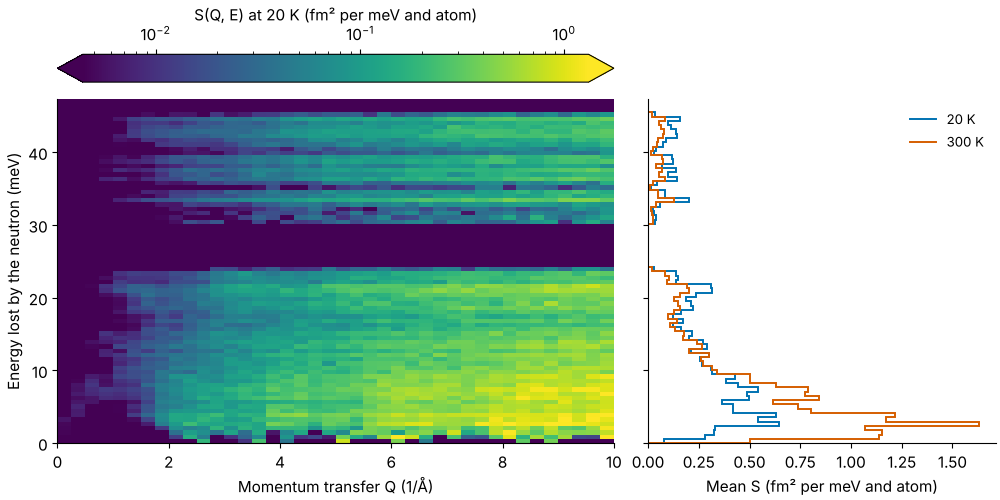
The coherent one-phonon scattering by a powder of S4 at 20 K (left, on a logarithmic scale), and its mean over Q from 2 to 10 1/Å at two temperatures (right). The speckle comes from sampling 100 vectors in each shell of Q.

These are the peaks of the mean spectrum at 20 K. A peak is a bin, 0.59 meV wide, that stands over three combined standard errors above the dip between it and any higher one. The search starts after the first bin that lies wholly above 0.1 THz, and at most the ten highest are listed. The spectrum is highest at 2.7 meV, with S = 0.6448 ±0.0411, but that bin doesn't pass this test, so the table omits it.

| Energy (meV) | THz | S (fm² per meV and atom) | Standard error of S over ten batches of directions |
| --- | --- | --- | --- |
| 3.8 | 0.93 | 0.6298 | ±0.0167 |
| 7.4 | 1.79 | 0.5410 | ±0.0195 |
| 12.1 | 2.93 | 0.3018 | ±0.0080 |
| 13.3 | 3.22 | 0.2912 | ±0.0058 |
| 16.8 | 4.07 | 0.1722 | ±0.0056 |
| 18.6 | 4.50 | 0.2214 | ±0.0059 |
| 21.0 | 5.07 | 0.3138 | ±0.0083 |
| 33.4 | 8.08 | 0.2031 | ±0.0092 |
| 36.4 | 8.79 | 0.1446 | ±0.0056 |
| 44.6 | 10.79 | 0.1556 | ±0.0041 |

## Limits

As a test, six supercells were drawn from the harmonic phonons' own distribution of displacements, with zero-point motion. This is the rms force that the harmonic constants miss in them, as a share of the whole, at the first of 100, 300 and 600 K where it passes 40%. The test's supercell is smaller than the phonons', and has harmonic constants of its own. A large share need not shift an element's mean frequency much.

| T (K) | All atoms of S4 | Cl | Pd | Tl |
| --- | --- | --- | --- | --- |
| 300 | 25% | 25% | 21% | 48% |

The bars cover the sampling alone. Incoherent scattering, absorption, scattering by several phonons and the modes' widths are left out, as is which Q and E an instrument can reach. For Tl in S4 48% of the rms force isn't harmonic at 300 K, so that element's motion is rough from there. No separate long-range electric term is added to the phonons, so the splitting of longitudinal from transverse optical modes is missing at Γ and rough near it.
